# Local structure and the atoms' vibrations: Lu3B8Sb5O24, polymorph S11

The nominal charges in Lu3B8Sb5O24 are Lu +3, B +3, Sb +3 and O -2.

The phonons here are calculated in the learned interatomic potential that was used for the structure search.

Total scattering and X-ray absorption fine structure see distances between atoms, blurred by vibration. Neighbours tend to move together, so the blur is less than their separate motions would give. For two atoms joined by the unit vector d, the mean square relative displacement is σ² = d·U₁·d + d·U₂·d − 2⟨(d·u₁)(d·u₂)⟩, where U is an atom's own mean square displacement and the last term is summed over all the phonons with their phases.

## Polymorph S11

The phonons are the learned potential's, from a supercell of 3200 atoms and a mesh of 8×8×8 wave vectors. Distances are those of its static structure, with no thermal expansion.

### Near contacts

Each row is a set of contacts that symmetry makes equal, in the first shell of its two elements. Two elements are listed if their shortest distance is within 1.25 times the larger of their nearest-neighbour distances. A shell ends at the widest gap in their distances that begins within 1.35 times the shortest. σ² is in Å². The last column is the share of the two atoms' separate motion at 300 K that their moving together removes.

| Pair | Length (Å) | In the primitive cell | σ² at 20 K | σ² at 100 K | σ² at 200 K | σ² at 300 K | σ² at 450 K | σ² at 600 K | Correlation |
| --- | --- | --- | --- | --- | --- | --- | --- | --- | --- |
| B–O | 1.326 | 1 | 0.0019 | 0.0019 | 0.0019 | 0.0019 | 0.0020 | 0.0021 | 84% |
| B–O | 1.335 | 1 | 0.0020 | 0.0020 | 0.0020 | 0.0020 | 0.0021 | 0.0023 | 85% |
| B–O | 1.335 | 1 | 0.0020 | 0.0020 | 0.0020 | 0.0020 | 0.0021 | 0.0022 | 86% |
| B–O | 1.338 | 1 | 0.0020 | 0.0020 | 0.0020 | 0.0020 | 0.0021 | 0.0023 | 86% |
| B–O | 1.348 | 1 | 0.0020 | 0.0020 | 0.0021 | 0.0021 | 0.0022 | 0.0023 | 84% |
| B–O | 1.350 | 1 | 0.0020 | 0.0020 | 0.0020 | 0.0021 | 0.0022 | 0.0023 | 83% |
| B–O | 1.351 | 1 | 0.0021 | 0.0021 | 0.0021 | 0.0021 | 0.0022 | 0.0023 | 84% |
| B–O | 1.353 | 1 | 0.0020 | 0.0021 | 0.0021 | 0.0021 | 0.0022 | 0.0024 | 82% |
| B–O | 1.359 | 1 | 0.0021 | 0.0021 | 0.0021 | 0.0021 | 0.0022 | 0.0024 | 83% |
| B–O | 1.375 | 1 | 0.0022 | 0.0022 | 0.0022 | 0.0023 | 0.0024 | 0.0026 | 85% |
| B–O | 1.378 | 1 | 0.0022 | 0.0022 | 0.0022 | 0.0022 | 0.0024 | 0.0026 | 84% |
| B–O | 1.385 | 1 | 0.0022 | 0.0023 | 0.0023 | 0.0023 | 0.0025 | 0.0027 | 83% |
| B–O | 1.385 | 1 | 0.0022 | 0.0022 | 0.0022 | 0.0023 | 0.0024 | 0.0026 | 83% |
| B–O | 1.388 | 1 | 0.0023 | 0.0023 | 0.0023 | 0.0023 | 0.0025 | 0.0027 | 85% |
| B–O | 1.390 | 1 | 0.0023 | 0.0023 | 0.0023 | 0.0023 | 0.0025 | 0.0027 | 87% |
| B–O | 1.391 | 1 | 0.0023 | 0.0023 | 0.0023 | 0.0023 | 0.0025 | 0.0027 | 82% |
| B–O | 1.396 | 1 | 0.0023 | 0.0023 | 0.0023 | 0.0024 | 0.0025 | 0.0027 | 85% |
| B–O | 1.397 | 1 | 0.0023 | 0.0023 | 0.0024 | 0.0024 | 0.0026 | 0.0028 | 83% |
| B–O | 1.397 | 1 | 0.0023 | 0.0023 | 0.0024 | 0.0024 | 0.0026 | 0.0029 | 82% |
| B–O | 1.401 | 1 | 0.0023 | 0.0024 | 0.0024 | 0.0024 | 0.0026 | 0.0029 | 84% |
| B–O | 1.403 | 1 | 0.0023 | 0.0023 | 0.0024 | 0.0024 | 0.0026 | 0.0029 | 81% |
| B–O | 1.403 | 1 | 0.0023 | 0.0023 | 0.0024 | 0.0024 | 0.0026 | 0.0028 | 85% |
| B–O | 1.413 | 1 | 0.0024 | 0.0024 | 0.0025 | 0.0025 | 0.0027 | 0.0030 | 81% |
| B–O | 1.413 | 1 | 0.0024 | 0.0024 | 0.0025 | 0.0025 | 0.0027 | 0.0030 | 80% |
| Lu–B | 2.718 | 1 | 0.0027 | 0.0029 | 0.0036 | 0.0045 | 0.0060 | 0.0076 | 70% |
| Lu–B | 2.793 | 1 | 0.0026 | 0.0030 | 0.0038 | 0.0049 | 0.0066 | 0.0084 | 65% |
| Lu–B | 2.797 | 1 | 0.0027 | 0.0030 | 0.0038 | 0.0048 | 0.0065 | 0.0083 | 58% |
| Lu–B | 2.959 | 1 | 0.0032 | 0.0036 | 0.0047 | 0.0061 | 0.0083 | 0.0106 | 48% |
| Lu–B | 2.988 | 1 | 0.0031 | 0.0034 | 0.0043 | 0.0054 | 0.0073 | 0.0093 | 56% |
| Lu–B | 3.000 | 1 | 0.0031 | 0.0035 | 0.0044 | 0.0056 | 0.0076 | 0.0097 | 59% |
| Lu–B | 3.006 | 1 | 0.0033 | 0.0047 | 0.0072 | 0.0099 | 0.0140 | 0.0183 | 35% |
| Lu–B | 3.008 | 1 | 0.0035 | 0.0056 | 0.0090 | 0.0127 | 0.0182 | 0.0239 | 21% |
| Lu–B | 3.034 | 1 | 0.0030 | 0.0033 | 0.0042 | 0.0054 | 0.0073 | 0.0093 | 69% |
| Lu–B | 3.064 | 1 | 0.0030 | 0.0034 | 0.0044 | 0.0057 | 0.0077 | 0.0099 | 67% |
| Lu–B | 3.078 | 1 | 0.0031 | 0.0039 | 0.0056 | 0.0075 | 0.0104 | 0.0135 | 44% |
| Lu–B | 3.086 | 1 | 0.0033 | 0.0039 | 0.0054 | 0.0070 | 0.0097 | 0.0126 | 45% |
| Lu–B | 3.258 | 1 | 0.0035 | 0.0044 | 0.0063 | 0.0085 | 0.0120 | 0.0156 | 40% |
| Lu–B | 3.270 | 1 | 0.0027 | 0.0031 | 0.0041 | 0.0053 | 0.0072 | 0.0092 | 55% |
| Lu–B | 3.272 | 1 | 0.0030 | 0.0035 | 0.0047 | 0.0062 | 0.0085 | 0.0109 | 48% |
| Lu–B | 3.354 | 1 | 0.0032 | 0.0040 | 0.0057 | 0.0076 | 0.0106 | 0.0137 | 41% |
| Lu–B | 3.359 | 1 | 0.0029 | 0.0034 | 0.0047 | 0.0061 | 0.0085 | 0.0109 | 51% |
| Lu–B | 3.414 | 1 | 0.0034 | 0.0045 | 0.0068 | 0.0092 | 0.0131 | 0.0171 | 36% |
| Sb–O | 1.979 | 1 | 0.0020 | 0.0020 | 0.0022 | 0.0025 | 0.0031 | 0.0038 | 83% |
| Sb–O | 1.988 | 1 | 0.0020 | 0.0021 | 0.0024 | 0.0028 | 0.0036 | 0.0044 | 82% |
| Sb–O | 1.988 | 1 | 0.0021 | 0.0021 | 0.0023 | 0.0026 | 0.0033 | 0.0040 | 82% |
| Sb–O | 1.999 | 1 | 0.0021 | 0.0022 | 0.0024 | 0.0027 | 0.0034 | 0.0042 | 79% |
| Sb–O | 1.999 | 1 | 0.0021 | 0.0021 | 0.0023 | 0.0027 | 0.0034 | 0.0042 | 80% |
| Sb–O | 2.006 | 1 | 0.0021 | 0.0022 | 0.0024 | 0.0028 | 0.0035 | 0.0043 | 83% |
| Sb–O | 2.008 | 1 | 0.0021 | 0.0022 | 0.0024 | 0.0028 | 0.0035 | 0.0044 | 79% |
| Sb–O | 2.017 | 1 | 0.0021 | 0.0022 | 0.0024 | 0.0029 | 0.0036 | 0.0045 | 77% |
| Sb–O | 2.018 | 1 | 0.0021 | 0.0022 | 0.0024 | 0.0029 | 0.0036 | 0.0045 | 77% |
| Sb–O | 2.033 | 1 | 0.0022 | 0.0023 | 0.0026 | 0.0030 | 0.0039 | 0.0049 | 80% |
| Sb–O | 2.038 | 1 | 0.0023 | 0.0023 | 0.0026 | 0.0031 | 0.0040 | 0.0051 | 74% |
| Sb–O | 2.038 | 1 | 0.0024 | 0.0025 | 0.0029 | 0.0034 | 0.0045 | 0.0056 | 81% |
| Sb–O | 2.063 | 1 | 0.0024 | 0.0025 | 0.0030 | 0.0036 | 0.0048 | 0.0060 | 75% |
| Sb–O | 2.088 | 1 | 0.0028 | 0.0030 | 0.0037 | 0.0046 | 0.0062 | 0.0079 | 74% |
| Sb–O | 2.131 | 1 | 0.0031 | 0.0036 | 0.0048 | 0.0062 | 0.0087 | 0.0112 | 61% |
| Lu–O | 2.176 | 1 | 0.0029 | 0.0030 | 0.0035 | 0.0044 | 0.0059 | 0.0076 | 76% |
| Lu–O | 2.179 | 1 | 0.0029 | 0.0030 | 0.0037 | 0.0046 | 0.0062 | 0.0080 | 76% |
| Lu–O | 2.196 | 1 | 0.0027 | 0.0029 | 0.0037 | 0.0047 | 0.0063 | 0.0081 | 62% |
| Lu–O | 2.218 | 1 | 0.0033 | 0.0035 | 0.0044 | 0.0057 | 0.0078 | 0.0101 | 63% |
| Lu–O | 2.235 | 1 | 0.0033 | 0.0035 | 0.0044 | 0.0057 | 0.0078 | 0.0101 | 64% |
| Lu–O | 2.256 | 1 | 0.0026 | 0.0029 | 0.0037 | 0.0048 | 0.0066 | 0.0084 | 57% |
| Lu–O | 2.261 | 1 | 0.0026 | 0.0028 | 0.0034 | 0.0042 | 0.0057 | 0.0072 | 70% |
| Lu–O | 2.264 | 1 | 0.0027 | 0.0031 | 0.0040 | 0.0051 | 0.0071 | 0.0091 | 56% |
| Lu–O | 2.270 | 1 | 0.0027 | 0.0030 | 0.0037 | 0.0047 | 0.0063 | 0.0081 | 63% |
| Lu–O | 2.274 | 1 | 0.0026 | 0.0028 | 0.0035 | 0.0044 | 0.0059 | 0.0076 | 68% |
| Lu–O | 2.297 | 1 | 0.0032 | 0.0035 | 0.0044 | 0.0057 | 0.0078 | 0.0101 | 63% |
| Lu–O | 2.303 | 1 | 0.0032 | 0.0035 | 0.0045 | 0.0058 | 0.0080 | 0.0103 | 60% |
| Lu–O | 2.328 | 1 | 0.0036 | 0.0040 | 0.0052 | 0.0069 | 0.0096 | 0.0125 | 48% |
| Lu–O | 2.330 | 1 | 0.0029 | 0.0032 | 0.0041 | 0.0053 | 0.0073 | 0.0094 | 54% |
| Lu–O | 2.331 | 1 | 0.0028 | 0.0033 | 0.0044 | 0.0058 | 0.0081 | 0.0104 | 54% |
| Lu–O | 2.359 | 1 | 0.0040 | 0.0048 | 0.0070 | 0.0096 | 0.0137 | 0.0179 | 38% |
| Lu–O | 2.367 | 1 | 0.0041 | 0.0046 | 0.0064 | 0.0085 | 0.0121 | 0.0158 | 45% |
| Lu–O | 2.395 | 1 | 0.0039 | 0.0047 | 0.0068 | 0.0093 | 0.0132 | 0.0173 | 48% |
| Lu–O | 2.404 | 1 | 0.0040 | 0.0053 | 0.0080 | 0.0110 | 0.0159 | 0.0209 | 30% |
| Lu–O | 2.426 | 1 | 0.0037 | 0.0046 | 0.0067 | 0.0091 | 0.0130 | 0.0170 | 43% |
| Lu–O | 2.434 | 1 | 0.0038 | 0.0048 | 0.0071 | 0.0098 | 0.0140 | 0.0183 | 40% |

Where a shell is narrow, a measurement sees its thermal σ² and the static variance of its lengths added together. By kind, and split at any gap of over 0.2 Å, these are:

| Pair | Contacts in the primitive cell | Mean length (Å) | Static variance (Å²) | Thermal σ² at 20 K (Å²) | At 300 K | Range of lengths (Å) | Range of σ² at 300 K |
| --- | --- | --- | --- | --- | --- | --- | --- |
| B–O | 24 | 1.375 | 0.0007 | 0.0022 | 0.0023 | 1.326 to 1.413 | 0.0019 to 0.0025 |
| Lu–B | 18 | 3.081 | 0.0392 | 0.0031 | 0.0068 | 2.718 to 3.414 | 0.0045 to 0.0127 |
| Sb–O | 15 | 2.026 | 0.0016 | 0.0023 | 0.0032 | 1.979 to 2.131 | 0.0025 to 0.0062 |
| Lu–O | 21 | 2.300 | 0.0058 | 0.0032 | 0.0064 | 2.176 to 2.434 | 0.0042 to 0.0110 |

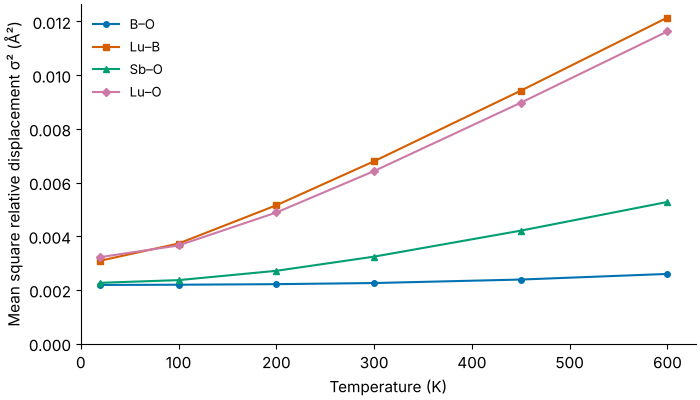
The mean σ² of each kind of near contact in S11. A stiff bond has a small value that rises slowly.

### Pair distribution

Every pair within 13.5 Å adds a Gaussian of variance σ² at its distance. With ρᵢⱼ(r) the pairs of two elements per Å and per atom, each counted from both of its atoms, ρ the atoms per Å³ and w an element's weight, G(r) = Σ wᵢ·wⱼ·ρᵢⱼ(r)/(⟨w⟩²·r) − 4πr·ρ. Here ρ = 1/11.935. For X-rays w is taken as the atomic number, and for neutrons it is the natural element's scattering length in pymatgen's table. At 300 K, in 1/Å²:

| r (Å) | X-rays | neutrons |
| --- | --- | --- |
| 1.20 | −1.26 | −1.24 |
| 1.30 | −1.02 | 1.10 |
| 1.40 | −0.75 | 3.66 |
| 1.50 | −1.52 | −1.18 |
| 1.60 | −1.68 | −1.68 |
| 1.70 | −1.79 | −1.79 |
| 1.80 | −1.89 | −1.89 |
| 1.90 | −1.54 | −1.66 |
| 2.00 | 0.97 | 0.13 |
| 2.10 | −0.37 | −0.91 |
| 2.20 | 0.31 | −0.41 |
| 2.30 | 1.04 | 1.29 |
| 2.40 | −0.18 | 1.36 |
| 2.50 | −1.57 | −1.24 |
| 2.60 | −1.83 | −1.61 |
| 2.70 | −1.45 | −0.73 |
| 2.80 | −1.27 | −0.03 |
| 2.90 | −1.03 | 0.80 |
| 3.00 | −0.31 | 1.81 |
| 3.10 | −0.82 | 1.15 |
| 3.20 | −1.34 | 0.51 |
| 3.30 | −1.36 | 0.48 |
| 3.40 | −1.56 | 0.17 |
| 3.50 | −1.85 | −0.33 |
| 3.60 | −2.07 | −0.82 |
| 3.70 | −2.19 | −1.18 |
| 3.80 | −1.29 | −1.08 |
| 3.90 | 1.83 | −0.41 |
| 4.00 | 5.18 | 0.52 |
| 4.10 | 8.34 | 1.23 |
| 4.20 | 8.03 | 1.43 |
| 4.30 | 2.97 | 0.66 |
| 4.40 | 0.32 | 0.58 |
| 4.50 | 0.91 | 0.92 |
| 4.60 | 0.71 | 0.84 |
| 4.70 | 0.09 | 0.59 |
| 4.80 | 0.06 | 0.44 |
| 4.90 | −0.38 | 0.00 |
| 5.00 | −1.30 | −0.64 |
| 5.10 | −1.56 | −0.94 |
| 5.20 | −1.61 | −0.81 |
| 5.30 | −1.90 | −0.52 |
| 5.40 | −1.96 | −0.47 |
| 5.50 | −2.44 | −0.75 |
| 5.60 | −3.17 | −1.16 |
| 5.70 | −3.24 | −1.40 |
| 5.80 | −2.42 | −1.12 |
| 5.90 | −0.46 | −0.40 |
| 6.00 | 1.03 | 0.04 |
| 6.10 | 0.67 | −0.13 |
| 6.20 | 1.30 | −0.27 |
| 6.30 | 3.07 | 0.13 |
| 6.40 | 2.61 | 0.63 |
| 6.50 | 2.12 | 1.02 |
| 6.60 | 2.26 | 1.06 |
| 6.70 | 0.68 | 0.65 |
| 6.80 | −0.76 | 0.32 |
| 6.90 | −1.14 | 0.27 |
| 7.00 | −1.59 | 0.35 |
| 7.10 | −1.74 | 0.60 |
| 7.20 | −1.60 | 0.77 |
| 7.30 | −1.71 | 0.62 |
| 7.40 | −1.80 | 0.32 |
| 7.50 | −1.80 | 0.09 |
| 7.60 | −1.47 | −0.05 |
| 7.70 | −0.61 | −0.32 |
| 7.80 | 0.27 | −0.70 |
| 7.90 | 1.12 | −0.75 |
| 8.00 | 3.10 | −0.31 |

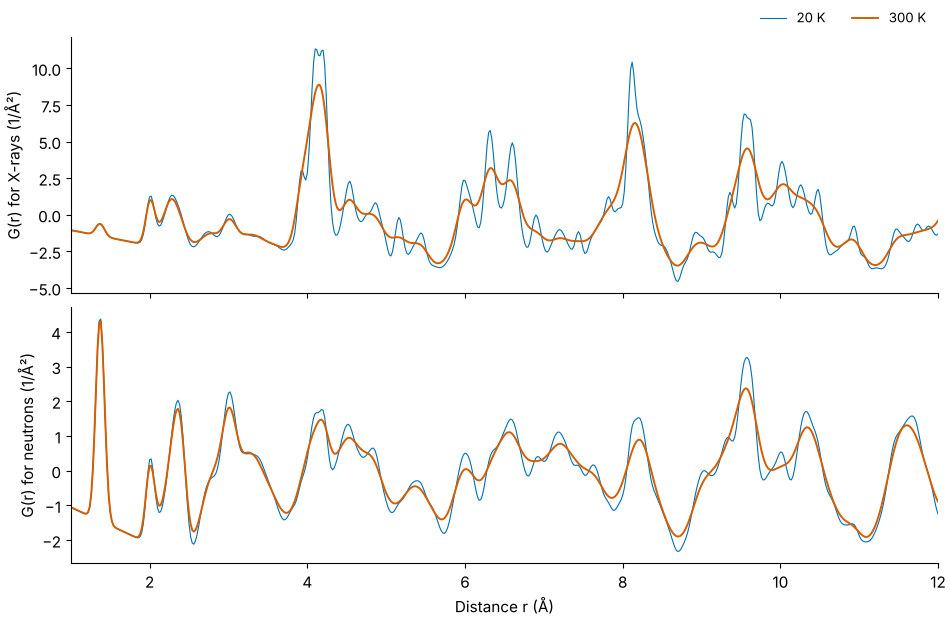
The reduced pair distribution function of S11 at 20 and 300 K, weighted for X-rays and for neutrons. The peaks' widths come from harmonic vibration alone, with no instrument's blur.

### Kinetic energies and isotopes

An atom's kinetic energy K is half of its share of every mode's energy, and its mean force constant is its mass times its mean square angular frequency. K exceeds the classical 3kT/2 by an amount that, when hot, goes as the force constant over the mass, so among one element's sites the stiffest draws the heavy isotopes most. Modes too soft to count elsewhere are given their classical energy here. For a nominal isotope one unit heavier than the element's mean mass m, whether or not it has one, ln β = (K/kT − 3/2)/(m + 1), to first order in the mass. For the first site below at 300 K that is (88.795/25.852 − 1.5)/(10.81 + 1) = 163.82×10⁻³. Between two phases at equilibrium the difference of their 1000 ln β is the vibrational part of the fractionation, per thousand. In the heaviest elements the nucleus's size matters more.

| Element | Atoms | Nearest neighbour (Å) | K at 20 K (meV) | K at 300 K | K at 600 K | Force constant (N/m) | 1000 ln β at 300 K | At 600 K |
| --- | --- | --- | --- | --- | --- | --- | --- | --- |
| B | 1 | 1.351 | 83.059 | 88.795 | 109.310 | 614 | 163.82 | 52.00 |
| B | 1 | 1.353 | 84.242 | 89.942 | 110.271 | 636 | 167.58 | 53.58 |
| B | 1 | 1.338 | 83.591 | 89.416 | 109.894 | 628 | 165.86 | 52.96 |
| B | 1 | 1.335 | 82.427 | 88.174 | 108.891 | 606 | 161.79 | 51.32 |
| B | 1 | 1.348 | 83.801 | 89.364 | 109.687 | 621 | 165.68 | 52.62 |
| B | 1 | 1.326 | 84.866 | 90.677 | 110.993 | 654 | 169.99 | 54.76 |
| B | 1 | 1.335 | 84.577 | 90.249 | 110.509 | 641 | 168.58 | 53.97 |
| B | 1 | 1.350 | 84.022 | 89.678 | 110.060 | 631 | 166.71 | 53.23 |
| O | 1 | 1.326 | 45.727 | 59.863 | 90.346 | 359 | 47.98 | 14.55 |
| O | 1 | 1.375 | 43.066 | 58.204 | 89.052 | 316 | 44.20 | 13.08 |
| O | 1 | 1.391 | 45.767 | 59.087 | 89.356 | 321 | 46.21 | 13.43 |
| O | 1 | 1.335 | 44.285 | 58.845 | 89.635 | 337 | 45.66 | 13.74 |
| O | 1 | 1.385 | 45.426 | 59.142 | 89.439 | 324 | 46.34 | 13.52 |
| O | 1 | 1.403 | 46.474 | 58.822 | 89.076 | 311 | 45.61 | 13.11 |
| O | 1 | 1.335 | 43.868 | 58.704 | 89.591 | 336 | 45.34 | 13.69 |
| O | 1 | 1.388 | 45.547 | 59.351 | 89.582 | 328 | 46.82 | 13.68 |
| O | 1 | 1.359 | 46.445 | 59.563 | 89.847 | 338 | 47.30 | 13.98 |
| O | 1 | 1.413 | 46.390 | 59.348 | 89.429 | 321 | 46.81 | 13.51 |
| O | 1 | 1.401 | 46.402 | 59.255 | 89.395 | 321 | 46.60 | 13.47 |
| O | 1 | 1.413 | 46.146 | 58.877 | 89.091 | 311 | 45.74 | 13.12 |
| O | 1 | 1.353 | 43.758 | 58.215 | 89.114 | 319 | 44.23 | 13.15 |
| O | 1 | 1.338 | 44.276 | 58.898 | 89.660 | 337 | 45.78 | 13.77 |
| O | 1 | 1.351 | 45.589 | 58.931 | 89.495 | 329 | 45.86 | 13.58 |
| O | 1 | 1.397 | 45.173 | 58.550 | 88.995 | 310 | 44.99 | 13.02 |
| O | 1 | 1.378 | 45.963 | 59.640 | 89.806 | 335 | 47.47 | 13.94 |
| O | 1 | 1.390 | 46.819 | 59.855 | 89.864 | 335 | 47.96 | 14.00 |
| O | 1 | 1.403 | 48.187 | 60.197 | 89.903 | 334 | 48.74 | 14.05 |
| O | 1 | 1.385 | 48.056 | 60.474 | 90.221 | 345 | 49.37 | 14.41 |
| O | 1 | 1.348 | 44.837 | 58.689 | 89.424 | 329 | 45.31 | 13.50 |
| O | 1 | 1.350 | 46.445 | 59.815 | 90.101 | 347 | 47.87 | 14.27 |
| O | 1 | 1.396 | 47.453 | 60.033 | 89.899 | 335 | 48.37 | 14.04 |
| O | 1 | 1.397 | 45.614 | 58.567 | 88.974 | 309 | 45.03 | 12.99 |
| Sb | 1 | 1.988 | 15.549 | 41.800 | 79.148 | 314 | 0.95 | 0.25 |
| Sb | 1 | 1.988 | 14.990 | 41.576 | 79.028 | 290 | 0.88 | 0.23 |
| Sb | 1 | 2.006 | 15.118 | 41.595 | 79.037 | 292 | 0.89 | 0.23 |
| Sb | 1 | 1.999 | 14.584 | 41.467 | 78.971 | 279 | 0.85 | 0.22 |
| Sb | 1 | 1.979 | 15.206 | 41.706 | 79.100 | 305 | 0.92 | 0.24 |
| Lu | 1 | 2.176 | 11.775 | 40.388 | 78.386 | 233 | 0.35 | 0.09 |
| Lu | 1 | 2.196 | 12.150 | 40.410 | 78.396 | 236 | 0.36 | 0.09 |
| Lu | 1 | 2.179 | 11.663 | 40.329 | 78.355 | 225 | 0.34 | 0.09 |

## Limits

The motion is harmonic, so the peaks are symmetric. These values have no error bar of their own. No separate long-range electric term is added to the phonons, so the splitting of longitudinal from transverse optical modes is missing at Γ and rough near it. Neutrons are strongly absorbed by natural B, and that absorption is left out.
